# The melt: density, structure, diffusion, conductivity and viscosity: K3CrB2O6, polymorph S2

The nominal charges in K3CrB2O6 are K +1, Cr +3, B +3 and O -2.

Classical molecular dynamics of the melt in a learned interatomic potential, with diffusion from mean squared displacements and viscosity from the Green–Kubo relation. A melt has no memory of a polymorph, so this holds for the composition. The box holds 288 atoms for 246 ps, so the melt cannot part into two liquids or lose a gas as a real one might, and diffusion in so small a box is somewhat too slow. The nuclei are classical, and the potential has no explicit electrons.

A box of 288 atoms was melted at 2240 K and drawn out into a cube. Copies were run at 1.05, 1.2 and 1.35 times 1630 K, from which a slab of polymorph S2 showed signs of melting beside its melt in the runs on the crystal. The melting point may lie well below that. Each settled for 36 ps and was measured for 60 ps at zero pressure, and then ran for 150 ps at its mean volume with a weak thermostat. The time step was 2 fs.

A run is left out if it swelled to over 2.5 times the volume of the crystal at rest, as when something boils off, or if its volume drifted steadily by over 6% from the first three tenths of the measured stretch to the last three. So is any run hotter than one that swelled. A first set of runs, a third as long, had not settled. So here a run may drift by up to 12%, and must agree with the first within their combined error.

| T (K) | Volume over the crystal's | In a shorter run | Drift (%) | Kept |
| --- | --- | --- | --- | --- |
| 1710 | 1.67 ± 0.05 | 1.62 ± 0.05 | -4.9 | yes |
| 1960 | 2.24 ± 0.11 | 2.07 ± 0.10 | 8.0 | no |
| 2200 | 2.34 ± 0.09 | 2.49 ± 0.13 | 2.7 | no |

At 1710 K the volume still changed by over 3%, so the values there are rough.

## Density and heat capacity

The enthalpy is measured from the crystal at rest, whose volume is 13.35 Å³ per atom. Errors are from five blocks, and are doubled, since a melt's blocks are correlated. The density is 1.66054 × 23.909/V, where 23.909 is the mean atomic mass.

| T set (K) | T found (K) | Enthalpy (meV/atom) | V (Å³/atom) | Density (g/cm³) |
| --- | --- | --- | --- | --- |
| 1710 | 1707 | 705.9 ± 14.3 | 22.26 ± 0.66 | 1.783 ± 0.053 |

A melt that is still settling, or boiling, shows a drift. These are successive tenths of each measured stretch, as the enthalpy and V.

| Tenth | 1710 K |
| --- | --- |
| 1 | 725.9, 22.50 |
| 2 | 699.7, 22.68 |
| 3 | 728.0, 23.13 |
| 4 | 730.1, 23.70 |
| 5 | 702.0, 22.23 |
| 6 | 708.3, 21.69 |
| 7 | 694.4, 21.77 |
| 8 | 693.6, 21.53 |
| 9 | 695.0, 21.96 |
| 10 | 682.0, 21.45 |

## Structure

g(r) is the density of one element's atoms at a distance r from another's, over their mean density. It was gathered in steps of 0.05 Å, and is printed in steps of 0.1 Å from the first that isn't empty.

At 1710 K:

| r (Å) | B–B | B–O | B–K | B–Cr | O–O | O–K | O–Cr | K–K | K–Cr | Cr–Cr |
| --- | --- | --- | --- | --- | --- | --- | --- | --- | --- | --- |
| 1.15 | 0 | 1.95 | 0 | 0 | 0 | 0 | 0 | 0 | 0 | 0 |
| 1.25 | 0 | 17.66 | 0 | 0 | 0 | 0 | 0 | 0 | 0 | 0 |
| 1.35 | 0 | 17.26 | 0 | 0 | 0 | 0 | 0 | 0 | 0 | 0 |
| 1.45 | 0 | 8.88 | 0 | 0 | 0 | 0 | 0.01 | 0 | 0 | 0 |
| 1.55 | 0 | 2.78 | 0 | 0 | 0 | 0 | 0.76 | 0 | 0 | 0 |
| 1.65 | 0 | 0.66 | 0 | 0 | 0 | 0 | 3.68 | 0 | 0 | 0 |
| 1.75 | 0.03 | 0.14 | 0 | 0 | 0 | 0 | 6.34 | 0 | 0 | 0 |
| 1.85 | 0.15 | 0.06 | 0 | 0 | 0 | 0 | 8.41 | 0 | 0 | 0 |
| 1.95 | 0.27 | 0.02 | 0 | 0.01 | 0 | 0 | 8.34 | 0 | 0 | 0 |
| 2.05 | 0.15 | 0.02 | 0 | 0.04 | 0.03 | 0.02 | 5.60 | 0 | 0 | 0 |
| 2.15 | 0.12 | 0.02 | 0 | 0.32 | 0.22 | 0.14 | 3.10 | 0 | 0 | 0.01 |
| 2.25 | 0.20 | 0.03 | 0 | 1.41 | 0.91 | 0.57 | 1.68 | 0 | 0 | 0.13 |
| 2.35 | 0.35 | 0.04 | 0.03 | 2.90 | 1.95 | 1.19 | 0.89 | 0 | 0 | 0.48 |
| 2.45 | 0.68 | 0.07 | 0.09 | 3.32 | 2.79 | 1.84 | 0.54 | 0 | 0 | 1.23 |
| 2.55 | 0.75 | 0.10 | 0.28 | 2.46 | 2.28 | 2.22 | 0.37 | 0.02 | 0.01 | 2.05 |
| 2.65 | 0.72 | 0.13 | 0.53 | 1.78 | 1.13 | 2.35 | 0.29 | 0.04 | 0.04 | 3.54 |
| 2.75 | 0.50 | 0.19 | 0.93 | 1.50 | 0.89 | 2.17 | 0.28 | 0.08 | 0.13 | 4.23 |
| 2.85 | 0.31 | 0.25 | 1.33 | 1.52 | 1.01 | 1.97 | 0.29 | 0.16 | 0.27 | 4.79 |
| 2.95 | 0.25 | 0.33 | 1.68 | 1.67 | 1.05 | 1.72 | 0.28 | 0.28 | 0.51 | 4.00 |
| 3.05 | 0.21 | 0.41 | 2.01 | 1.50 | 1.02 | 1.50 | 0.35 | 0.41 | 0.82 | 3.74 |
| 3.15 | 0.27 | 0.48 | 2.12 | 1.19 | 0.95 | 1.29 | 0.38 | 0.52 | 1.20 | 3.33 |
| 3.25 | 0.30 | 0.56 | 2.22 | 0.99 | 0.88 | 1.18 | 0.46 | 0.67 | 1.44 | 2.84 |
| 3.35 | 0.32 | 0.63 | 2.33 | 0.66 | 0.81 | 1.08 | 0.52 | 0.79 | 1.81 | 2.45 |
| 3.45 | 0.40 | 0.69 | 2.35 | 0.46 | 0.77 | 1.01 | 0.64 | 0.92 | 1.91 | 2.38 |
| 3.55 | 0.45 | 0.76 | 2.26 | 0.34 | 0.75 | 0.97 | 0.80 | 1.04 | 2.00 | 2.29 |
| 3.65 | 0.46 | 0.84 | 2.12 | 0.29 | 0.77 | 0.91 | 1.04 | 1.10 | 1.92 | 1.85 |
| 3.75 | 0.51 | 0.89 | 1.97 | 0.28 | 0.81 | 0.90 | 1.15 | 1.18 | 1.92 | 1.58 |
| 3.85 | 0.58 | 0.93 | 1.75 | 0.28 | 0.85 | 0.91 | 1.17 | 1.25 | 1.83 | 1.13 |
| 3.95 | 0.66 | 0.95 | 1.52 | 0.30 | 0.86 | 0.89 | 1.11 | 1.29 | 1.74 | 0.99 |
| 4.05 | 0.70 | 0.98 | 1.31 | 0.30 | 0.90 | 0.93 | 1.12 | 1.29 | 1.71 | 0.74 |
| 4.15 | 0.78 | 0.99 | 1.14 | 0.37 | 0.88 | 0.97 | 1.15 | 1.27 | 1.56 | 0.64 |
| 4.25 | 0.84 | 0.98 | 1.00 | 0.41 | 0.90 | 1.00 | 1.17 | 1.26 | 1.47 | 0.60 |
| 4.35 | 0.89 | 0.98 | 0.89 | 0.44 | 0.91 | 1.03 | 1.12 | 1.25 | 1.36 | 0.54 |
| 4.45 | 1.01 | 0.98 | 0.80 | 0.51 | 0.93 | 1.06 | 1.05 | 1.18 | 1.28 | 0.53 |
| 4.55 | 1.05 | 0.96 | 0.76 | 0.58 | 0.98 | 1.06 | 1.04 | 1.20 | 1.18 | 0.58 |
| 4.65 | 1.03 | 0.98 | 0.71 | 0.69 | 1.00 | 1.08 | 1.02 | 1.16 | 1.13 | 0.67 |
| 4.75 | 1.10 | 1.00 | 0.68 | 0.71 | 1.01 | 1.09 | 0.97 | 1.09 | 1.03 | 0.63 |
| 4.85 | 1.16 | 1.03 | 0.67 | 0.87 | 1.05 | 1.07 | 0.93 | 1.07 | 0.95 | 0.72 |
| 4.95 | 1.16 | 1.05 | 0.66 | 0.88 | 1.06 | 1.06 | 0.94 | 1.04 | 0.87 | 0.73 |
| 5.05 | 1.16 | 1.07 | 0.67 | 0.97 | 1.08 | 1.02 | 0.89 | 0.99 | 0.87 | 0.95 |
| 5.15 | 1.21 | 1.06 | 0.69 | 1.00 | 1.09 | 0.99 | 0.92 | 0.98 | 0.85 | 1.00 |
| 5.25 | 1.23 | 1.09 | 0.69 | 1.06 | 1.11 | 0.97 | 0.92 | 1.02 | 0.85 | 1.08 |
| 5.35 | 1.24 | 1.09 | 0.73 | 1.04 | 1.10 | 0.96 | 0.94 | 0.95 | 0.84 | 1.20 |
| 5.45 | 1.22 | 1.10 | 0.75 | 1.00 | 1.08 | 0.94 | 0.99 | 0.98 | 0.83 | 1.18 |
| 5.55 | 1.26 | 1.10 | 0.79 | 1.11 | 1.08 | 0.93 | 0.99 | 0.96 | 0.86 | 1.21 |
| 5.65 | 1.24 | 1.10 | 0.81 | 1.10 | 1.06 | 0.93 | 0.99 | 0.96 | 0.87 | 1.12 |
| 5.75 | 1.21 | 1.10 | 0.84 | 1.12 | 1.05 | 0.93 | 1.02 | 0.95 | 0.88 | 1.20 |
| 5.85 | 1.24 | 1.10 | 0.86 | 1.10 | 1.04 | 0.91 | 1.04 | 0.94 | 0.95 | 1.23 |
| 5.95 | 1.18 | 1.08 | 0.89 | 1.12 | 1.02 | 0.91 | 1.06 | 0.97 | 0.97 | 1.12 |

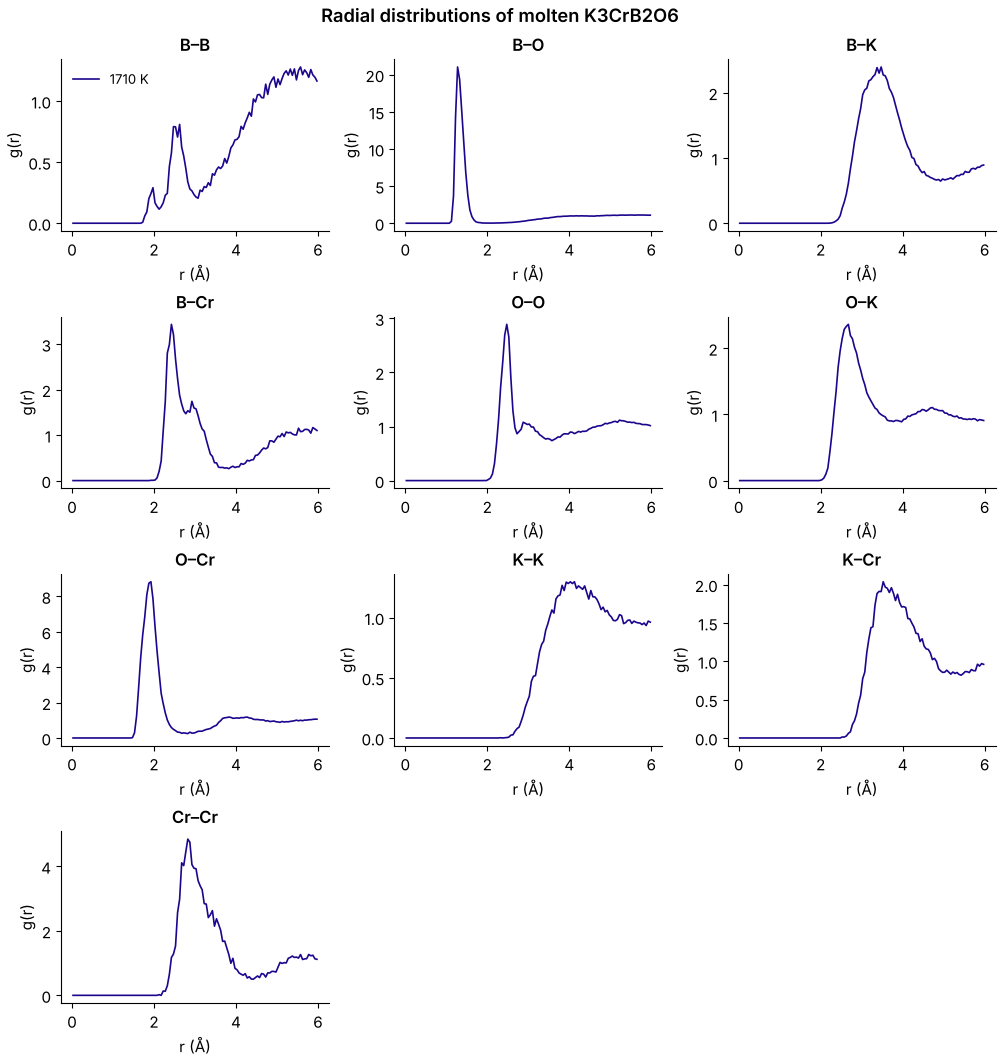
The radial distribution of each pair of elements in molten K3CrB2O6, at 1710 K.

The number of neighbours is the integral of 4πr²ρ g(r) out to the minimum after the first peak, on the finer steps. A peak under 0.8 doesn't count, and a pair is left out unless g(r), smoothed, then falls to under 1 and under 0.6 of the peak within the range gathered.

| T (K) | Pair | Peak (Å) | Height | Minimum (Å) | Of the second round the first | Of the first round the second |
| --- | --- | --- | --- | --- | --- | --- |
| 1710 | B–O | 1.28 | 21.0 | 2.10 | 2.53 | 0.84 |
| 1710 | B–K | 3.48 | 2.4 | 4.95 | 6.38 | 4.25 |
| 1710 | B–Cr | 2.43 | 3.4 | 3.80 | 0.81 | 1.62 |
| 1710 | O–O | 2.48 | 2.9 | 3.60 | 3.84 | 3.84 |
| 1710 | O–K | 2.68 | 2.4 | 3.80 | 2.82 | 5.64 |
| 1710 | O–Cr | 1.93 | 8.8 | 2.80 | 0.72 | 4.31 |
| 1710 | K–Cr | 3.53 | 2.0 | 5.45 | 2.68 | 8.05 |
| 1710 | Cr–Cr | 2.83 | 4.8 | 4.40 | 2.17 | 2.17 |

## Diffusion

The mean squared displacement of B, in Å²:

| Time (ps) | 1710 K |
| --- | --- |
| 0.1 | 0.55 |
| 0.2 | 1.30 |
| 0.3 | 1.97 |
| 0.7 | 4.18 |
| 1.2 | 6.55 |
| 2.3 | 11.24 |
| 4.3 | 19.46 |
| 8.0 | 34.73 |
| 15.0 | 63.15 |
| 22.5 | 94.86 |
| 30.0 | 127.10 |
| 37.5 | 160.21 |
| 45.0 | 190.54 |
| 52.5 | 220.79 |
| 60.0 | 246.94 |

The mean squared displacement of O, in Å²:

| Time (ps) | 1710 K |
| --- | --- |
| 0.1 | 0.88 |
| 0.2 | 1.87 |
| 0.3 | 2.68 |
| 0.7 | 5.15 |
| 1.2 | 7.57 |
| 2.3 | 12.03 |
| 4.3 | 19.35 |
| 8.0 | 32.67 |
| 15.0 | 56.59 |
| 22.5 | 83.41 |
| 30.0 | 110.10 |
| 37.5 | 137.07 |
| 45.0 | 161.38 |
| 52.5 | 184.79 |
| 60.0 | 204.70 |

The mean squared displacement of K, in Å²:

| Time (ps) | 1710 K |
| --- | --- |
| 0.1 | 0.77 |
| 0.2 | 1.81 |
| 0.3 | 2.69 |
| 0.7 | 5.76 |
| 1.2 | 9.31 |
| 2.3 | 16.78 |
| 4.3 | 30.05 |
| 8.0 | 55.03 |
| 15.0 | 102.53 |
| 22.5 | 153.60 |
| 30.0 | 201.83 |
| 37.5 | 251.65 |
| 45.0 | 299.44 |
| 52.5 | 340.34 |
| 60.0 | 386.54 |

The mean squared displacement of Cr, in Å²:

| Time (ps) | 1710 K |
| --- | --- |
| 0.1 | 0.32 |
| 0.2 | 0.67 |
| 0.3 | 0.99 |
| 0.7 | 2.03 |
| 1.2 | 3.09 |
| 2.3 | 5.13 |
| 4.3 | 8.57 |
| 8.0 | 15.09 |
| 15.0 | 25.63 |
| 22.5 | 36.82 |
| 30.0 | 47.96 |
| 37.5 | 59.17 |
| 45.0 | 71.54 |
| 52.5 | 81.72 |
| 60.0 | 92.75 |

D is a sixth of the slope between a tenth and four tenths of the run, with an error from resampling the atoms. The table has it in 10⁻⁵ cm²/s, which is a tenth of an Å²/ps.

| Element | 1710 K |
| --- | --- |
| B | 6.88 ± 0.58 |
| O | 5.54 ± 0.31 |
| K | 10.50 ± 0.80 |
| Cr | 2.50 ± 0.34 |

## Ionic conductivity

If the ions moved independently with their nominal charges, σ would be Σ N q² D / (V kT), which is 16.02 S/cm when q is in e, D in Å²/ps, V in Å³ and kT in eV. At 1710 K that is 16.02 × (48 × 3² × 0.6878 + 144 × 2² × 0.5542 + 72 × 1² × 1.0501 + 24 × 3² × 0.2498)/(6411 × 0.1474) = 12.65 S/cm. Ions that are bound in a complex move together and carry less. So the second value uses the growth of the squared total dipole, Σ q r, between 1 and 3 ps, in the place of 6 t Σ N q² D. Its error is from five blocks.

| T (K) | Independent (S/cm) | Dipole's growth over 6 t V (e²/Å ps) | Together (S/cm) |
| --- | --- | --- | --- |
| 1710 | 12.65 ± 0.55 | 2.13e-2 ± 1.47e-3 | 2.32 ± 0.16 |

## Viscosity

The viscosity is V/kT times the integral of a shear stress's correlation with itself. Five independent shear stresses were followed, each in two halves of the run, and the error is the standard error of those ten. The table has the integral in mPa s against its upper limit.

| Limit (ps) | 1710 K |
| --- | --- |
| 0.2 | 0.72 ± 0.02 |
| 0.4 | 0.84 ± 0.04 |
| 0.6 | 0.94 ± 0.05 |
| 0.8 | 1.03 ± 0.06 |
| 1.0 | 1.09 ± 0.08 |
| 1.2 | 1.13 ± 0.09 |
| 1.4 | 1.19 ± 0.09 |
| 1.6 | 1.22 ± 0.10 |
| 1.8 | 1.25 ± 0.10 |
| 2.0 | 1.25 ± 0.10 |
| 2.2 | 1.23 ± 0.10 |
| 2.4 | 1.24 ± 0.10 |
| 2.6 | 1.26 ± 0.09 |
| 2.8 | 1.30 ± 0.10 |
| 3.0 | 1.31 ± 0.09 |
| 3.2 | 1.31 ± 0.10 |
| 3.4 | 1.30 ± 0.10 |
| 3.6 | 1.29 ± 0.11 |
| 3.8 | 1.32 ± 0.12 |
| 4.0 | 1.34 ± 0.13 |

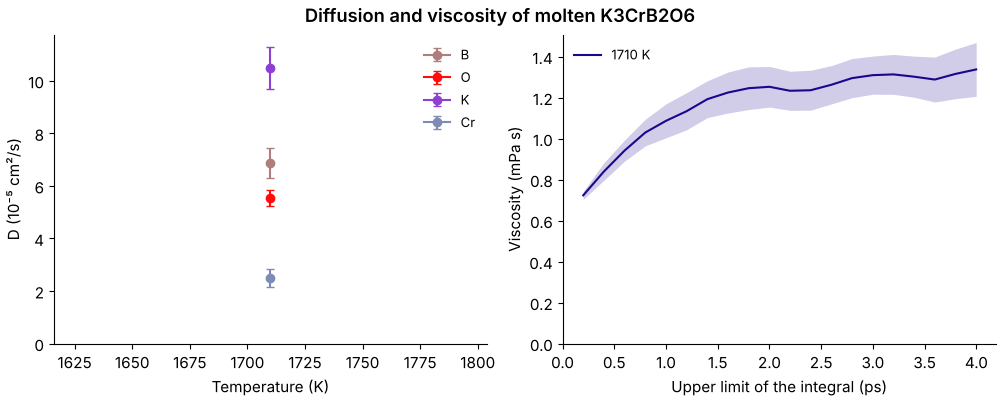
Each element's diffusion coefficient in molten K3CrB2O6 at the one temperature that was kept (left), and the Green–Kubo integral of its shear stress with its standard error (right). Its noise grows with the limit, so a viscosity is read from the first stretch that rises by under 15%, if there is one, and leaves out any later drift.

Noise grows with the limit, so the value taken is the mean over the first stretch, from 0.6, 1, 1.4 or 2 ps to twice that, in which the integral rises by under 15%. Half that stretch's change is added to its error in quadrature. Failing such a stretch the last is used, and gives only a lower limit if the rise is larger than the error. At 1710 K it is 1.24 ± 0.11 mPa s, from 1.4 to 2.8 ps.
